# Photoelasticity: KTl2Zn12Ag6Au3F36, polymorph F1-3

The nominal charges in KTl2Zn12Ag6Au3F36 are K +1, Tl +1, Zn +2, Ag +1, Au +1 and F -1.

The modes are from r²SCAN+rVV10, and the response to a field from r²SCAN, in our DFT code.

A strain changes the refractive indices. The photoelastic tensor p is the slope of the inverse of ε∞ against the strain.

The relaxed cell was strained in each of the six ways, in both senses, with the atoms held at their fractional places. The stress in GPa, positive in tension, and the forces in eV/Å are from r²SCAN+rVV10 on a mesh of 5×4×3 k-points. ε∞ is from r²SCAN on a mesh of 4×3×2. That was only the starting mesh: at a gap of 1.25 eV our DFT code was left to choose the final one, which needn't settle ε∞ itself, and a finer start needn't end on a finer mesh. Shears are engineering strains, and tensors are listed as xx, yy, zz, yz, xz and xy. Our DFT code returned:

```
strain xx +1%
stress 1.5093 0.8324 0.6953 0.0328 -0.0907 -0.0770
ε∞ 3.132386 3.500020 2.923054 0.021139 -0.036908 0.213468
F1 -0.00997 0.00736 0.02302
F2 -0.00424 -0.00047 0.02790
F3 -0.00125 0.00895 -0.01737
F4 0.07182 -0.03012 -0.06474
F5 -0.00572 -0.01928 0.01888
F6 0.00247 0.01914 -0.01804
F7 -0.08510 0.04053 0.05676
F8 0.00072 -0.00954 0.01582
F9 0.00379 0.00280 -0.03005
F10 0.00925 -0.00034 -0.01651
F11 -0.01140 -0.01133 0.00811
F12 0.01264 0.01168 -0.00684
F13 -0.00918 0.00091 0.01790
F14 -0.00485 0.00085 0.03170
F15 0.01563 0.00934 -0.01889
F16 0.06608 -0.04269 -0.06083
F17 -0.00420 -0.01853 0.01454
F18 0.00541 0.02026 -0.01848
F19 -0.06671 0.04104 0.05937
F20 0.01063 -0.00564 0.01141
F21 -0.00022 -0.00099 -0.03254
F22 0.01071 -0.00635 -0.02494
F23 -0.00413 -0.01611 -0.00059
F24 0.00618 0.01829 -0.00405
F25 -0.00898 0.00101 0.01311
F26 -0.00583 -0.00010 0.03407
F27 -0.00750 0.00268 -0.00855
F28 0.08709 -0.03970 -0.05837
F29 -0.00360 -0.01621 0.01846
F30 0.00171 0.01792 -0.01573
F31 -0.07213 0.02903 0.06454
F32 -0.01412 -0.00864 0.02282
F33 0.00625 0.00100 -0.03264
F34 0.00891 -0.00127 -0.01361
F35 -0.01150 -0.01266 0.00619
F36 0.01328 0.01051 -0.00733
K1 0.00049 0.00006 0.00153
Zn1 0.00184 0.00138 -0.00366
Zn2 -0.00171 0.00019 0.00090
Zn3 -0.01192 0.00683 0.00465
Zn4 0.00916 -0.01078 -0.00343
Zn5 -0.00276 -0.00381 -0.00505
Zn6 -0.00321 -0.00196 0.00540
Zn7 0.00222 0.00487 0.00513
Zn8 0.01175 -0.00770 -0.00140
Zn9 0.00183 0.00103 -0.00899
Zn10 -0.00274 0.00313 0.00667
Zn11 -0.01038 0.01133 0.00290
Zn12 0.00520 -0.00881 -0.00734
Ag1 -0.00583 -0.01075 0.00062
Ag2 0.00166 -0.00310 0.00739
Ag3 0.00987 -0.00060 0.00577
Ag4 0.00650 0.01033 -0.00109
Ag5 -0.00897 0.00313 -0.00494
Ag6 -0.00115 -0.00098 -0.00069
Au1 0.00561 0.00242 -0.00235
Au2 -0.00061 0.00091 0.00129
Au3 -0.00706 -0.00254 0.00385
Tl1 0.01399 0.01206 -0.00429
Tl2 -0.01570 -0.01003 0.00276

strain xx -1%
stress -1.6446 -0.8945 -0.7460 -0.0346 0.0996 0.0788
ε∞ 3.154654 3.537036 2.935644 0.017321 -0.032908 0.215561
F1 0.00968 -0.00810 -0.02270
F2 0.00484 0.00083 -0.02729
F3 0.00026 -0.01004 0.01957
F4 -0.07456 0.03292 0.07153
F5 0.00548 0.02556 -0.02153
F6 -0.00195 -0.02634 0.02033
F7 0.08824 -0.04364 -0.06284
F8 0.00021 0.00915 -0.01790
F9 -0.00422 -0.00264 0.03105
F10 -0.00983 -0.00041 0.01681
F11 0.01188 0.01638 -0.01093
F12 -0.01290 -0.01709 0.00833
F13 0.00957 0.00013 -0.01813
F14 0.00469 -0.00054 -0.03233
F15 -0.01696 -0.00982 0.02177
F16 -0.06872 0.04647 0.06695
F17 0.00287 0.02539 -0.01710
F18 -0.00517 -0.02635 0.02097
F19 0.06890 -0.04459 -0.06468
F20 -0.01061 0.00555 -0.01335
F21 -0.00006 0.00081 0.03326
F22 -0.01072 0.00597 0.02467
F23 0.00478 0.02144 -0.00214
F24 -0.00555 -0.02466 0.00567
F25 0.00904 -0.00060 -0.01273
F26 0.00638 0.00098 -0.03397
F27 0.00620 -0.00197 0.01061
F28 -0.09105 0.04339 0.06543
F29 0.00353 0.02217 -0.02117
F30 -0.00084 -0.02359 0.01840
F31 0.07493 -0.03222 -0.07149
F32 0.01580 0.00845 -0.02650
F33 -0.00716 -0.00109 0.03192
F34 -0.00873 0.00146 0.01340
F35 0.01209 0.01772 -0.00796
F36 -0.01381 -0.01543 0.00890
K1 -0.00103 -0.00026 -0.00159
Zn1 -0.00252 -0.00119 0.00276
Zn2 0.00238 0.00048 -0.00038
Zn3 0.01351 -0.00820 -0.00408
Zn4 -0.01052 0.01262 0.00368
Zn5 0.00201 0.00411 0.00435
Zn6 0.00406 0.00253 -0.00510
Zn7 -0.00084 -0.00594 -0.00494
Zn8 -0.01281 0.00881 0.00291
Zn9 -0.00276 -0.00098 0.00862
Zn10 0.00291 -0.00351 -0.00724
Zn11 0.01184 -0.01289 -0.00164
Zn12 -0.00687 0.00912 0.00645
Ag1 0.00599 0.01111 -0.00159
Ag2 -0.00077 0.00462 -0.00694
Ag3 -0.01011 0.00017 -0.00680
Ag4 -0.00630 -0.01064 0.00119
Ag5 0.00939 -0.00418 0.00560
Ag6 0.00138 0.00206 0.00100
Au1 -0.00573 -0.00222 0.00253
Au2 0.00127 -0.00131 -0.00136
Au3 0.00763 0.00241 -0.00434
Tl1 -0.01428 -0.01260 0.00511
Tl2 0.01566 0.01024 -0.00295

strain yy +1%
stress 0.8314 1.5080 0.6888 0.0214 -0.0267 0.0752
ε∞ 3.128159 3.484953 2.923658 0.017783 -0.034353 0.201496
F1 0.00203 0.00861 0.05175
F2 -0.00276 0.00392 0.04958
F3 -0.01117 -0.00269 0.00251
F4 0.01427 -0.00459 -0.00132
F5 -0.02019 0.02904 0.01438
F6 0.01767 -0.03046 -0.01659
F7 -0.01438 0.00245 -0.00119
F8 0.01219 0.00232 -0.00358
F9 -0.00047 -0.00286 -0.05455
F10 0.00947 0.00209 -0.06076
F11 -0.02169 0.02331 0.01136
F12 0.01972 -0.02730 -0.01331
F13 -0.01118 -0.00687 0.05896
F14 -0.00169 0.00598 0.05527
F15 -0.00941 -0.00582 0.01388
F16 0.03199 -0.00912 0.00344
F17 -0.01911 0.02815 0.01856
F18 0.02097 -0.03033 -0.01716
F19 -0.03212 0.00943 -0.00382
F20 -0.00399 0.00691 0.00432
F21 0.00254 0.00001 -0.04589
F22 0.00073 -0.00688 -0.05092
F23 -0.01736 0.02433 0.00578
F24 0.01870 -0.02815 -0.00792
F25 0.00012 0.00271 0.04394
F26 -0.00600 0.00205 0.04676
F27 0.00328 -0.00754 -0.00245
F28 0.01292 -0.00026 0.00197
F29 -0.02209 0.02742 0.01898
F30 0.02162 -0.02511 -0.01897
F31 -0.01413 0.00377 0.00134
F32 0.01035 0.00631 -0.01256
F33 0.00283 -0.00422 -0.05419
F34 -0.00024 -0.00356 -0.04562
F35 -0.01845 0.02757 0.01212
F36 0.02281 -0.02400 -0.01144
K1 -0.00030 -0.00060 0.00055
Zn1 0.00240 -0.00169 0.00966
Zn2 -0.00289 -0.00073 -0.00509
Zn3 -0.00137 -0.00796 -0.00778
Zn4 0.00123 0.00138 -0.00210
Zn5 0.00025 -0.00274 -0.00162
Zn6 -0.00294 0.00326 -0.00022
Zn7 0.00167 -0.00534 0.00578
Zn8 0.00264 0.01200 0.01052
Zn9 0.00237 0.00338 -0.00161
Zn10 -0.00336 0.00378 -0.00338
Zn11 0.00339 -0.00151 -0.00936
Zn12 -0.00687 0.00252 0.00719
Ag1 -0.00186 -0.00807 -0.00201
Ag2 0.00423 0.00121 0.00209
Ag3 0.00032 0.00020 -0.00366
Ag4 0.00229 0.00880 0.00236
Ag5 -0.00026 -0.00080 0.00198
Ag6 -0.00016 -0.00032 0.00111
Au1 0.00317 0.00896 0.00194
Au2 0.00063 0.00156 0.00046
Au3 -0.00351 -0.01064 -0.00208
Tl1 -0.00112 0.00907 0.00464
Tl2 0.00229 -0.01237 -0.00194

strain yy -1%
stress -0.8954 -1.6291 -0.7423 -0.0290 0.0293 -0.0762
ε∞ 3.159172 3.552660 2.935015 0.020796 -0.035468 0.228502
F1 -0.00264 -0.01002 -0.05638
F2 0.00348 -0.00424 -0.05305
F3 0.01094 0.00126 -0.00056
F4 -0.01358 0.00333 0.00191
F5 0.02402 -0.03806 -0.01622
F6 -0.02131 0.03857 0.01826
F7 0.01299 -0.00078 0.00114
F8 -0.01225 -0.00231 0.00173
F9 0.00039 0.00370 0.06009
F10 -0.01010 -0.00225 0.06611
F11 0.02528 -0.03192 -0.01356
F12 -0.02285 0.03587 0.01415
F13 0.01173 0.00762 -0.06401
F14 0.00147 -0.00642 -0.06018
F15 0.00990 0.00575 -0.01307
F16 -0.03258 0.00768 -0.00263
F17 0.02177 -0.03656 -0.02039
F18 -0.02491 0.03951 0.01862
F19 0.03227 -0.00799 0.00375
F20 0.00547 -0.00688 -0.00658
F21 -0.00322 -0.00002 0.05009
F22 -0.00062 0.00730 0.05545
F23 0.02127 -0.03254 -0.00752
F24 -0.02180 0.03702 0.00888
F25 -0.00014 -0.00315 -0.04851
F26 0.00630 -0.00198 -0.05032
F27 -0.00505 0.00816 0.00491
F28 -0.01223 -0.00087 -0.00101
F29 0.02614 -0.03627 -0.02086
F30 -0.02496 0.03451 0.02082
F31 0.01348 -0.00292 -0.00213
F32 -0.01047 -0.00714 0.01076
F33 -0.00362 0.00508 0.05755
F34 0.00057 0.00461 0.05045
F35 0.02211 -0.03691 -0.01329
F36 -0.02634 0.03251 0.01235
K1 -0.00019 0.00049 -0.00057
Zn1 -0.00299 0.00271 -0.01055
Zn2 0.00331 0.00085 0.00562
Zn3 0.00190 0.00857 0.00885
Zn4 -0.00145 -0.00126 0.00242
Zn5 -0.00119 0.00277 0.00106
Zn6 0.00353 -0.00358 0.00037
Zn7 -0.00077 0.00522 -0.00585
Zn8 -0.00260 -0.01281 -0.00939
Zn9 -0.00285 -0.00358 0.00156
Zn10 0.00354 -0.00400 0.00250
Zn11 -0.00354 0.00206 0.01119
Zn12 0.00681 -0.00426 -0.00907
Ag1 0.00253 0.00975 0.00124
Ag2 -0.00358 -0.00014 -0.00099
Ag3 0.00022 -0.00056 0.00385
Ag4 -0.00256 -0.01047 -0.00253
Ag5 -0.00013 -0.00008 -0.00236
Ag6 0.00023 0.00135 -0.00092
Au1 -0.00330 -0.00983 -0.00218
Au2 -0.00016 -0.00205 -0.00048
Au3 0.00413 0.01170 0.00216
Tl1 0.00160 -0.01014 -0.00473
Tl2 -0.00340 0.01402 0.00215

strain zz +1%
stress 0.6942 0.6876 1.5757 0.0366 -0.0833 -0.0031
ε∞ 3.136756 3.508774 2.920752 0.019503 -0.035359 0.212942
F1 -0.01163 0.01038 0.09835
F2 -0.00883 0.00553 0.08593
F3 0.00996 -0.00559 0.10640
F4 0.06439 -0.02614 0.04020
F5 -0.02444 0.00865 0.00789
F6 0.02505 -0.00886 -0.00913
F7 -0.06811 0.02829 -0.04095
F8 -0.00991 0.00482 -0.10693
F9 0.00669 -0.00214 -0.09003
F10 0.01620 -0.00422 -0.09786
F11 -0.02617 0.01214 0.00168
F12 0.02524 -0.01423 -0.00152
F13 -0.01621 0.00208 0.09622
F14 -0.00859 0.00594 0.09239
F15 0.01659 -0.00068 0.10491
F16 0.06425 -0.03669 0.03785
F17 -0.02241 0.01314 0.00771
F18 0.02640 -0.01150 -0.01215
F19 -0.06744 0.03644 -0.04243
F20 -0.00553 0.01229 -0.09810
F21 0.00483 -0.00230 -0.08812
F22 0.01375 -0.00928 -0.09806
F23 -0.03255 0.01287 0.01099
F24 0.03123 -0.01380 -0.00839
F25 -0.01178 0.00519 0.08766
F26 -0.01032 0.00180 0.08469
F27 0.00899 -0.01091 0.10254
F28 0.06749 -0.02630 0.03490
F29 -0.02390 0.01051 0.01319
F30 0.01950 -0.01208 -0.00928
F31 -0.06377 0.02564 -0.03313
F32 -0.01462 -0.00231 -0.09967
F33 0.00925 -0.00417 -0.09019
F34 0.01100 -0.00580 -0.08850
F35 -0.02385 0.01192 -0.00177
F36 0.02682 -0.00979 -0.00077
K1 -0.00087 0.00019 -0.00033
Zn1 -0.00649 0.00315 0.03075
Zn2 0.00271 -0.00366 -0.03086
Zn3 0.01831 -0.01184 -0.00601
Zn4 -0.01924 0.00716 0.00224
Zn5 -0.00866 0.00472 0.03163
Zn6 0.01016 -0.00942 -0.03629
Zn7 0.01338 -0.00563 -0.00143
Zn8 -0.01797 0.01149 0.01034
Zn9 -0.00865 0.00276 0.03517
Zn10 0.01446 0.00155 -0.03207
Zn11 0.02176 -0.00735 -0.00427
Zn12 -0.02234 0.00886 0.00260
Ag1 -0.00607 -0.01463 -0.00181
Ag2 0.00524 -0.00239 0.01487
Ag3 0.01029 -0.00272 0.00005
Ag4 0.00581 0.01514 0.00153
Ag5 -0.00764 0.00038 -0.00191
Ag6 -0.00062 0.00078 0.00071
Au1 -0.00163 0.00354 -0.00010
Au2 0.00005 -0.00022 -0.00021
Au3 0.00244 -0.00375 -0.00056
Tl1 0.00513 0.01194 -0.00688
Tl2 -0.00712 -0.01085 -0.00355

strain zz -1%
stress -0.7469 -0.7434 -1.7015 -0.0373 0.0856 0.0004
ε∞ 3.150147 3.528029 2.938307 0.019024 -0.034488 0.216211
F1 0.01160 -0.01171 -0.10158
F2 0.00966 -0.00610 -0.08826
F3 -0.01298 0.00597 -0.12209
F4 -0.06828 0.02765 -0.05110
F5 0.02576 -0.00896 -0.00801
F6 -0.02626 0.00824 0.00900
F7 0.07155 -0.02937 0.05227
F8 0.01258 -0.00655 0.12274
F9 -0.00725 0.00293 0.09389
F10 -0.01714 0.00371 0.10149
F11 0.02729 -0.01278 -0.00024
F12 -0.02583 0.01467 -0.00132
F13 0.01700 -0.00104 -0.09964
F14 0.00867 -0.00638 -0.09590
F15 -0.01849 0.00062 -0.12080
F16 -0.06812 0.03931 -0.04786
F17 0.02253 -0.01301 -0.00802
F18 -0.02780 0.01223 0.01187
F19 0.07127 -0.03898 0.05368
F20 0.00729 -0.01378 0.11314
F21 -0.00549 0.00266 0.09132
F22 -0.01407 0.00957 0.10115
F23 0.03423 -0.01334 -0.01066
F24 -0.03220 0.01419 0.00887
F25 0.01198 -0.00491 -0.09042
F26 0.01103 -0.00130 -0.08691
F27 -0.01114 0.01289 -0.11769
F28 -0.07165 0.02781 -0.04473
F29 0.02543 -0.01100 -0.01309
F30 -0.02028 0.01305 0.00926
F31 0.06758 -0.02750 0.04316
F32 0.01704 0.00151 0.11437
F33 -0.01038 0.00468 0.09216
F34 -0.01089 0.00606 0.09142
F35 0.02499 -0.01278 0.00379
F36 -0.02783 0.01025 -0.00198
K1 0.00039 -0.00033 0.00035
Zn1 0.00577 -0.00274 -0.03523
Zn2 -0.00170 0.00458 0.03494
Zn3 -0.01859 0.01206 0.00686
Zn4 0.01985 -0.00645 -0.00182
Zn5 0.00851 -0.00473 -0.03668
Zn6 -0.00996 0.01076 0.04151
Zn7 -0.01309 0.00511 0.00168
Zn8 0.01885 -0.01184 -0.00926
Zn9 0.00843 -0.00319 -0.04037
Zn10 -0.01564 -0.00272 0.03568
Zn11 -0.02274 0.00709 0.00532
Zn12 0.02301 -0.00983 -0.00340
Ag1 0.00626 0.01539 0.00096
Ag2 -0.00481 0.00396 -0.01609
Ag3 -0.01071 0.00255 -0.00037
Ag4 -0.00554 -0.01594 -0.00157
Ag5 0.00783 -0.00128 0.00206
Ag6 0.00080 0.00020 -0.00047
Au1 0.00191 -0.00347 0.00003
Au2 0.00052 -0.00007 0.00015
Au3 -0.00237 0.00374 0.00062
Tl1 -0.00450 -0.01194 0.00795
Tl2 0.00612 0.01064 0.00394

strain yz +2%
stress 0.0434 0.0122 0.0394 0.5326 -0.0876 -0.0397
ε∞ 3.147760 3.516481 2.931538 0.025451 -0.033587 0.214980
F1 0.02401 0.06199 -0.00620
F2 0.00831 0.06725 -0.00444
F3 0.01066 0.00386 -0.00773
F4 0.05410 -0.00512 -0.04187
F5 0.00512 0.02053 0.00237
F6 -0.00148 -0.02598 -0.00167
F7 -0.06098 0.01729 0.03366
F8 -0.01187 -0.00711 0.00911
F9 -0.01099 -0.07561 0.00017
F10 -0.01580 -0.08010 -0.00659
F11 -0.00438 0.01775 0.00195
F12 0.00389 -0.01891 -0.00668
F13 0.01547 0.07656 0.00386
F14 0.01724 0.07034 0.00294
F15 -0.00404 0.03519 0.00777
F16 0.04563 -0.00721 -0.05716
F17 -0.00406 0.02753 0.00686
F18 0.00184 -0.02156 -0.00635
F19 -0.04637 0.00815 0.05697
F20 -0.02989 0.00158 0.01850
F21 -0.01695 -0.06118 0.00330
F22 -0.02469 -0.06138 0.00832
F23 -0.00335 0.01334 0.00512
F24 -0.00074 -0.01378 -0.00663
F25 0.02122 0.06991 0.00069
F26 0.01749 0.06272 -0.00197
F27 0.03182 -0.00320 -0.01903
F28 0.06253 -0.01667 -0.03354
F29 -0.00869 0.02885 0.00326
F30 0.00685 -0.02888 -0.00584
F31 -0.05396 0.00413 0.04224
F32 0.00054 -0.03094 -0.00753
F33 -0.01654 -0.06752 0.00151
F34 -0.02161 -0.07121 -0.00269
F35 -0.00163 0.01644 0.00424
F36 0.00598 -0.01779 0.00080
K1 0.00005 0.00090 0.00034
Zn1 -0.00400 0.00933 -0.00488
Zn2 0.00428 -0.00551 0.00220
Zn3 -0.00729 -0.01309 -0.01925
Zn4 0.00151 0.00590 0.01122
Zn5 -0.00574 -0.00072 -0.00272
Zn6 0.00471 0.00340 -0.00874
Zn7 0.00847 0.00496 -0.00720
Zn8 0.00204 0.01264 0.02008
Zn9 -0.00191 -0.01063 -0.00009
Zn10 0.00425 0.00211 0.01363
Zn11 -0.00767 -0.02119 -0.00971
Zn12 0.00720 0.01897 0.01250
Ag1 0.00203 -0.00134 -0.00837
Ag2 -0.00545 -0.00590 -0.00113
Ag3 0.00420 -0.00313 -0.00174
Ag4 -0.00195 0.00204 0.00879
Ag5 -0.00288 0.00223 -0.00153
Ag6 -0.00168 0.00163 -0.00160
Au1 0.00387 -0.00201 -0.00411
Au2 0.00072 -0.00006 0.00043
Au3 -0.00575 0.00233 0.00462
Tl1 0.00021 0.01243 0.00669
Tl2 0.00610 -0.00455 -0.00705

strain yz -2%
stress -0.0912 -0.0884 -0.1090 -0.5360 0.0925 0.0443
ε∞ 3.138995 3.519627 2.927285 0.013102 -0.036287 0.213921
F1 -0.02569 -0.06271 -0.00171
F2 -0.00797 -0.06687 -0.00415
F3 -0.01123 -0.00521 0.00792
F4 -0.05543 0.00418 0.04317
F5 -0.00699 -0.01994 -0.00284
F6 0.00328 0.02475 0.00207
F7 0.06168 -0.01548 -0.03458
F8 0.01227 0.00680 -0.00878
F9 0.01143 0.07598 0.01129
F10 0.01533 0.07936 0.01744
F11 0.00204 -0.01736 -0.00447
F12 -0.00091 0.01804 0.00790
F13 -0.01494 -0.07488 -0.01438
F14 -0.01723 -0.07147 -0.01373
F15 0.00391 -0.03500 -0.00855
F16 -0.04945 0.00782 0.05898
F17 0.00086 -0.02641 -0.00821
F18 0.00016 0.02135 0.00666
F19 0.04979 -0.00871 -0.05830
F20 0.03063 -0.00246 -0.01864
F21 0.01630 0.06101 0.00567
F22 0.02566 0.06079 -0.00056
F23 0.00138 -0.01272 -0.00675
F24 0.00373 0.01235 0.00769
F25 -0.02202 -0.06960 -0.00927
F26 -0.01700 -0.06232 -0.00665
F27 -0.03294 0.00440 0.01966
F28 -0.06406 0.01554 0.03522
F29 0.00707 -0.02859 -0.00400
F30 -0.00445 0.02888 0.00701
F31 0.05543 -0.00374 -0.04371
F32 0.00046 0.02945 0.00683
F33 0.01543 0.06846 0.00743
F34 0.02270 0.07175 0.01173
F35 -0.00070 -0.01577 -0.00563
F36 -0.00355 0.01744 0.00028
K1 -0.00044 -0.00117 -0.00031
Zn1 0.00340 -0.00933 0.00323
Zn2 -0.00383 0.00635 -0.00135
Zn3 0.00768 0.01502 0.02073
Zn4 -0.00132 -0.00638 -0.01024
Zn5 0.00490 0.00096 0.00102
Zn6 -0.00413 -0.00349 0.01026
Zn7 -0.00796 -0.00421 0.00612
Zn8 -0.00192 -0.01504 -0.01956
Zn9 0.00100 0.01089 -0.00177
Zn10 -0.00405 -0.00197 -0.01264
Zn11 0.00671 0.02178 0.01208
Zn12 -0.00634 -0.02104 -0.01460
Ag1 -0.00227 0.00216 0.00790
Ag2 0.00514 0.00860 0.00151
Ag3 -0.00504 0.00312 0.00167
Ag4 0.00263 -0.00295 -0.00926
Ag5 0.00350 -0.00266 0.00135
Ag6 0.00185 -0.00069 0.00173
Au1 -0.00333 0.00196 0.00382
Au2 -0.00012 -0.00026 -0.00051
Au3 0.00552 -0.00222 -0.00436
Tl1 0.00085 -0.01366 -0.00631
Tl2 -0.00743 0.00514 0.00756

strain xz +2%
stress -0.2253 -0.0773 -0.1964 -0.0929 0.7026 0.0569
ε∞ 3.138719 3.516106 2.925316 0.020593 -0.031009 0.217514
F1 0.03803 0.02556 -0.01062
F2 0.03477 0.00806 -0.00635
F3 -0.01179 0.01032 0.01818
F4 -0.11715 0.05658 0.10534
F5 0.02986 0.00369 -0.01166
F6 -0.02782 -0.00106 0.01238
F7 0.10863 -0.05782 -0.10720
F8 0.01196 -0.01273 -0.01718
F9 -0.03636 -0.00996 0.00554
F10 -0.02491 -0.01523 0.00579
F11 0.02328 -0.00222 -0.00884
F12 -0.02104 0.00478 0.00501
F13 0.02782 0.01516 -0.00512
F14 0.04187 0.01575 -0.01028
F15 -0.02787 -0.00003 0.01919
F16 -0.12292 0.06343 0.09923
F17 0.02264 -0.00206 -0.00885
F18 -0.03128 0.00220 0.01429
F19 0.12181 -0.06348 -0.10094
F20 0.00020 -0.02757 -0.00534
F21 -0.04760 -0.01880 0.00845
F22 -0.04058 -0.02672 0.01480
F23 0.01457 0.00063 -0.01786
F24 -0.01351 -0.00156 0.01653
F25 0.03217 0.02232 -0.01246
F26 0.04950 0.01860 -0.00442
F27 0.00454 0.02950 0.00365
F28 -0.11202 0.06058 0.11005
F29 0.03065 -0.00517 -0.00897
F30 -0.02638 0.00266 0.00399
F31 0.11626 -0.05666 -0.10622
F32 0.02673 -0.00275 -0.01970
F33 -0.04288 -0.01468 0.00915
F34 -0.03288 -0.02248 0.01026
F35 0.01942 -0.00392 -0.00483
F36 -0.02115 0.00084 0.00812
K1 0.00223 0.00038 -0.00096
Zn1 0.01242 -0.00415 0.01077
Zn2 -0.01115 0.00708 -0.01690
Zn3 -0.00880 -0.01371 0.03064
Zn4 0.01093 0.00632 -0.03065
Zn5 0.00024 -0.00680 -0.00161
Zn6 -0.00603 0.00449 0.00019
Zn7 -0.00383 0.00939 0.01963
Zn8 0.00794 0.00469 -0.02858
Zn9 0.00474 -0.00001 0.00111
Zn10 -0.00628 0.00169 0.00642
Zn11 -0.00836 -0.00464 0.03355
Zn12 0.00410 0.00122 -0.03671
Ag1 0.00176 0.00168 -0.00359
Ag2 0.00099 -0.00468 0.00244
Ag3 0.01230 0.00714 0.01430
Ag4 -0.00267 -0.00201 0.00262
Ag5 -0.01050 -0.00628 -0.00314
Ag6 -0.00085 -0.00105 -0.00156
Au1 -0.00123 -0.00278 0.00172
Au2 0.00052 -0.00081 -0.00285
Au3 0.00583 0.00105 -0.00188
Tl1 -0.00824 -0.00768 0.00591
Tl2 0.00742 0.01374 -0.00394

strain xz -2%
stress 0.1552 0.0349 0.1421 0.0877 -0.6874 -0.0639
ε∞ 3.148697 3.520921 2.934178 0.017898 -0.038702 0.211513
F1 -0.04010 -0.02552 0.00857
F2 -0.03408 -0.00797 0.00614
F3 0.01162 -0.01097 -0.01774
F4 0.10073 -0.04861 -0.09370
F5 -0.02931 -0.00349 0.01125
F6 0.02724 -0.00026 -0.01245
F7 -0.09182 0.04983 0.09692
F8 -0.01203 0.01174 0.01698
F9 0.03623 0.01008 -0.00413
F10 0.02729 0.01356 -0.00542
F11 -0.02390 0.00272 0.00781
F12 0.02198 -0.00585 -0.00535
F13 -0.03063 -0.01306 0.00496
F14 -0.04270 -0.01549 0.00905
F15 0.02751 0.00005 -0.01803
F16 0.10802 -0.05330 -0.08776
F17 -0.02286 0.00314 0.00907
F18 0.03033 -0.00223 -0.01447
F19 -0.10738 0.05351 0.09019
F20 0.00129 0.02838 0.00360
F21 0.04885 0.01881 -0.00639
F22 0.04245 0.02541 -0.01264
F23 -0.01485 0.00020 0.01783
F24 0.01469 0.00088 -0.01700
F25 -0.03487 -0.02025 0.01166
F26 -0.05017 -0.01802 0.00356
F27 -0.00575 -0.02946 -0.00224
F28 0.09390 -0.05189 -0.09829
F29 -0.02989 0.00569 0.00883
F30 0.02614 -0.00270 -0.00402
F31 -0.09955 0.04820 0.09411
F32 -0.02563 0.00206 0.01762
F33 0.04251 0.01444 -0.00929
F34 0.03599 0.02112 -0.00927
F35 -0.02001 0.00420 0.00484
F36 0.02209 -0.00149 -0.00822
K1 -0.00259 -0.00056 0.00083
Zn1 -0.01236 0.00448 -0.01248
Zn2 0.01082 -0.00648 0.01889
Zn3 0.00839 0.01269 -0.02903
Zn4 -0.01024 -0.00400 0.03055
Zn5 -0.00098 0.00669 0.00011
Zn6 0.00644 -0.00396 0.00094
Zn7 0.00437 -0.01151 -0.01960
Zn8 -0.00726 -0.00354 0.02954
Zn9 -0.00510 -0.00004 -0.00235
Zn10 0.00609 -0.00201 -0.00707
Zn11 0.00770 0.00281 -0.03210
Zn12 -0.00369 -0.00040 0.03541
Ag1 -0.00084 -0.00031 0.00242
Ag2 -0.00157 0.00608 -0.00231
Ag3 -0.01456 -0.00746 -0.01551
Ag4 0.00218 0.00063 -0.00229
Ag5 0.01199 0.00500 0.00423
Ag6 0.00116 0.00221 0.00179
Au1 0.00125 0.00271 -0.00203
Au2 0.00002 0.00041 0.00282
Au3 -0.00515 -0.00100 0.00180
Tl1 0.00771 0.00717 -0.00523
Tl2 -0.00708 -0.01306 0.00424

strain xy +2%
stress -0.1906 0.1106 -0.0237 -0.0398 0.0663 0.7487
ε∞ 3.145139 3.495596 2.930441 0.018952 -0.030407 0.205570
F1 0.00510 0.00601 0.04752
F2 -0.00591 -0.00188 0.01827
F3 -0.00169 0.01406 0.02267
F4 -0.06599 0.01897 0.07390
F5 -0.05822 -0.01461 0.00396
F6 0.05803 0.01300 -0.00045
F7 0.05885 -0.01139 -0.07259
F8 0.00142 -0.01455 -0.02236
F9 0.00590 -0.00271 -0.01973
F10 -0.00616 0.00961 -0.03688
F11 -0.04126 -0.01891 0.00390
F12 0.04159 0.01195 -0.00306
F13 0.00686 -0.01227 0.03520
F14 0.00048 -0.00359 0.02514
F15 0.01257 -0.00282 0.00703
F16 -0.09390 0.03907 0.07627
F17 -0.05394 -0.01419 -0.00521
F18 0.05748 0.01757 0.00038
F19 0.08954 -0.03849 -0.07475
F20 0.00246 -0.02573 -0.04034
F21 -0.00017 0.00702 -0.02479
F22 -0.00274 -0.00092 -0.04658
F23 -0.04571 -0.01280 0.00572
F24 0.05294 0.01636 -0.00414
F25 0.00548 -0.00652 0.03636
F26 -0.00124 -0.00598 0.02432
F27 -0.00224 0.02623 0.03769
F28 -0.05927 0.01086 0.07559
F29 -0.05125 -0.01297 -0.00393
F30 0.05296 0.01242 0.00379
F31 0.06589 -0.02020 -0.07370
F32 -0.01533 0.00270 -0.00981
F33 0.00024 0.00744 -0.02523
F34 -0.00562 0.00692 -0.03630
F35 -0.03982 -0.01290 0.00380
F36 0.03667 0.01844 -0.00548
K1 -0.00016 -0.00025 -0.00012
Zn1 0.00415 0.00152 0.01034
Zn2 -0.00093 0.00299 -0.01456
Zn3 0.01994 -0.00827 -0.01527
Zn4 -0.02310 -0.00309 0.00453
Zn5 -0.00381 -0.00115 0.00985
Zn6 -0.00385 -0.00271 -0.00648
Zn7 0.00752 0.00913 0.00312
Zn8 -0.01633 0.01004 0.01377
Zn9 0.00120 -0.00354 0.00594
Zn10 0.00021 -0.00158 -0.00371
Zn11 0.02528 -0.00118 -0.01424
Zn12 -0.02116 -0.00633 0.01444
Ag1 -0.00042 0.00499 0.00100
Ag2 -0.00257 -0.00233 -0.00639
Ag3 0.00077 0.00145 -0.00059
Ag4 0.00014 -0.00404 -0.00201
Ag5 0.00318 -0.00273 0.00281
Ag6 -0.00119 0.00091 -0.00160
Au1 0.00602 0.01078 -0.00535
Au2 0.00196 0.00074 -0.00145
Au3 -0.00528 -0.01250 0.00364
Tl1 0.00910 -0.01052 -0.00153
Tl2 -0.00469 0.01245 0.00775

strain xy -2%
stress 0.1211 -0.1924 -0.0167 0.0444 -0.0539 -0.7444
ε∞ 3.142515 3.542721 2.928774 0.019553 -0.039429 0.223253
F1 -0.00451 -0.00646 -0.05024
F2 0.00605 0.00110 -0.02111
F3 0.00102 -0.01354 -0.02311
F4 0.06291 -0.01976 -0.07117
F5 0.06051 0.01710 -0.00619
F6 -0.05983 -0.01628 0.00243
F7 -0.05672 0.01197 0.07092
F8 -0.00094 0.01242 0.02279
F9 -0.00559 0.00378 0.02423
F10 0.00506 -0.01152 0.04005
F11 0.04421 0.02052 -0.00631
F12 -0.04383 -0.01428 0.00428
F13 -0.00600 0.01465 -0.03823
F14 -0.00091 0.00339 -0.02872
F15 -0.01319 0.00421 -0.00829
F16 0.08945 -0.03852 -0.07079
F17 0.05508 0.01717 0.00301
F18 -0.05951 -0.01920 0.00154
F19 -0.08554 0.03804 0.07017
F20 -0.00155 0.02552 0.03997
F21 -0.00039 -0.00691 0.02832
F22 0.00170 0.00000 0.04943
F23 0.04832 0.01441 -0.00765
F24 -0.05464 -0.01877 0.00537
F25 -0.00461 0.00790 -0.03909
F26 0.00149 0.00642 -0.02701
F27 0.00110 -0.02511 -0.03718
F28 0.05639 -0.01095 -0.07308
F29 0.05358 0.01514 0.00158
F30 -0.05501 -0.01474 -0.00146
F31 -0.06284 0.02056 0.07088
F32 0.01641 -0.00466 0.01016
F33 -0.00086 -0.00708 0.02736
F34 0.00516 -0.00750 0.03914
F35 0.04265 0.01503 -0.00536
F36 -0.03980 -0.02012 0.00666
K1 -0.00041 0.00017 0.00000
Zn1 -0.00550 -0.00204 -0.01139
Zn2 0.00166 -0.00165 0.01526
Zn3 -0.01871 0.00664 0.01644
Zn4 0.02215 0.00556 -0.00471
Zn5 0.00292 0.00169 -0.01072
Zn6 0.00445 0.00339 0.00706
Zn7 -0.00703 -0.01083 -0.00309
Zn8 0.01588 -0.00879 -0.01244
Zn9 -0.00179 0.00337 -0.00647
Zn10 0.00075 0.00082 0.00313
Zn11 -0.02496 -0.00109 0.01595
Zn12 0.02130 0.00758 -0.01589
Ag1 0.00074 -0.00359 -0.00209
Ag2 0.00361 0.00412 0.00701
Ag3 -0.00080 -0.00019 -0.00017
Ag4 0.00001 0.00263 0.00223
Ag5 -0.00329 0.00008 -0.00219
Ag6 0.00135 0.00005 0.00185
Au1 -0.00613 -0.01096 0.00477
Au2 -0.00136 -0.00130 0.00132
Au3 0.00579 0.01296 -0.00329
Tl1 -0.00924 0.00959 0.00163
Tl2 0.00379 -0.01214 -0.00740
```

For the strain xx, ε∞ xx has the slope (3.132386 − 3.154654)/0.02 = -1.1134. The slope of the inverse is −ε∞⁻¹ (slope) ε∞⁻¹. Here and for the indices, ε∞ is the unstrained one of the permittivity's run, from a mesh of 4×3×2, whose xx, yy, zz, yz, xz and xy are 3.1413, 3.5176, 2.9273, 0.0193, -0.0346, 0.2149. With the light's pairs xx, yy, zz, yz, xz and xy as rows and the strains as columns, and averaged over the symmetry, p with the atoms held is:

```
 0.114   0.143   0.067  -0.022   0.027  -0.012
 0.150   0.261   0.077   0.007   0.012   0.091
 0.074   0.066   0.103  -0.012   0.025  -0.005
-0.021   0.014  -0.004  -0.030  -0.006   0.003
 0.025  -0.005   0.007  -0.006  -0.020  -0.025
-0.008   0.095   0.005  -0.002  -0.016   0.035
```

The strain's forces shift the atoms by the inverse of the force constants times those forces, and the Raman tensors turn the shifts into a further change of ε∞, 4π/V times their product. That adds:

```
 0.027   0.029   0.067   0.007  -0.019  -0.006
 0.026   0.008   0.043   0.001  -0.011  -0.003
 0.049   0.042   0.026   0.014  -0.033  -0.004
 0.006   0.001   0.002   0.016  -0.006  -0.003
-0.014  -0.002  -0.003  -0.006   0.025   0.006
-0.009  -0.004  -0.013   0.001   0.004  -0.006
```

So the whole tensor is:

```
 0.141   0.172   0.134  -0.015   0.008  -0.018
 0.177   0.269   0.120   0.008   0.000   0.088
 0.123   0.108   0.129   0.002  -0.007  -0.009
-0.015   0.015  -0.001  -0.014  -0.012   0.000
 0.011  -0.007   0.004  -0.012   0.005  -0.019
-0.017   0.091  -0.007  -0.001  -0.011   0.028
```

The strain yy was repeated from a mesh of 6×5×3, which returned these values of ε∞ for its two senses:

```
3.127113 3.484246 2.922903 0.017917 -0.034289 0.201248
3.158076 3.551651 2.934289 0.020881 -0.035403 0.228209
```

Its largest entry is p₂₂ = 0.269. The tests of the frequencies move the ions' part by up to 0.0006, and the Raman tensors' error by up to 0.0005. That repeat moves its column by up to 0.0012. In quadrature, and rounded up, that is ±0.002. The cutoff and the size of the strains weren't tested.

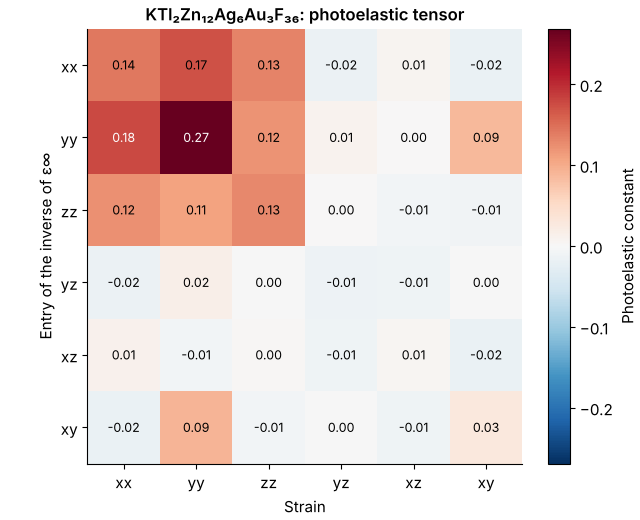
The photoelastic constants of polymorph F1-3 of KTl2Zn12Ag6Au3F36, with the atoms free: the change of each entry of the inverse of ε∞ for each strain.

The same stresses and forces give the elastic constants in GPa, with the atoms free:

```
132.0   78.1   58.0    0.0    4.7   -5.8
 78.1  135.7   51.5   -2.3    2.8    7.7
 58.0   51.5  106.8    1.5   -2.2   -3.9
  0.0   -2.3    1.5    8.0   -5.8    1.4
  4.7    2.8   -2.2   -5.8   18.6    0.2
 -5.8    7.7   -3.9    1.4    0.2   29.6
```

Their inverse gives the strains for a pressure of 1 GPa as -0.2973, -0.3278, -0.6184, 0.0869, 0.0782, -0.0585%. Through p, ε∞ then changes by 0.01823, 0.02760 and 0.01299 along x, y and z, and over 2n that is 0.00514, 0.00736 and 0.00380 in the index for each GPa.

Sound bends light in proportion to n⁶p²/ρv³. The density ρ is 6800 kg/m³, and the speed v of a compression along each axis, taken as √(C/ρ) with that axis's own constant, is 4405, 4468 and 3963 m/s. With the light's polarisation as rows and the sound's direction as columns, the figures in 10⁻¹⁵ s³/kg are:

```
1.06  1.51  1.31
2.34  5.19  1.49
0.65  0.48  0.99
```

That leaves out the coupling to shear waves along an axis of low symmetry.

The error bars are numerical, and rounded up. They leave out the functional's own error, which is usually the larger, and all effects of temperature.

These are this log's own runs. The modes and the unstrained crystal's tensors are from those of the earlier logs, whose wall times name their builds.

```
Our DFT code, r²SCAN+rVV10, the stress and forces of a strained cell: 60 atoms (P1 at rest), 5×4×3 k-points, 500 eV, 63 s (median of 12 runs) on one NVIDIA H100 GPU
Our DFT code, r²SCAN, ε∞ of a strained cell: 60 atoms (P1 at rest), 4×3×2 k-points, 500 eV, 8.0 min (median of 12 runs) on one NVIDIA H100 GPU; the unmoved cell's ε∞ took 19 s, but in a newer build
Our DFT code, r²SCAN, ε∞ of a strained cell, from a finer mesh: 60 atoms (P1 at rest), 6×5×3 k-points, 500 eV, 20.3 min (median of 2 runs) on one NVIDIA H100 GPU
```
